# Molecular dynamics: survival, melting and thermal motion: Y12ZnSn4, polymorph F2

Y12ZnSn4 is treated as an alloy, with no charges.

Classical molecular dynamics in a learned interatomic potential, by velocity Verlet with stochastic rescaling of the velocities and of the cell, which sample the constant-temperature, constant-pressure ensemble. It asks whether the structure survives heat, where it melts, and how its atoms move. The nuclei are classical, which overstates the heat capacity and the expansion of light or stiffly bound atoms near room temperature, and understates their motion. The potential has no explicit electrons. The runs last tens of picoseconds in small boxes, so surviving them shows that nothing happens quickly, and says nothing of slow decomposition.

Polymorph F2 has several orderings. Only F2-1 was run, and it stands for orderings that have 100% of the weight at 300 K. No run is long enough for the orderings to come to equilibrium, so each keeps the one that it began with unless atoms are seen to move.

## The box

Relaxed again in the learned potential, the cell has 34 atoms, with a = 9.233, b = 11.256 and c = 11.268 Å, α = 80.3°, β = 114.2° and γ = 114.2°. Its volume is 28.657 Å³ per atom, 1.7% less than in r²SCAN+rVV10. This is the smallest cell with its shortest edges, and all directions below refer to it.

| Atom | Element | x | y | z |
| --- | --- | --- | --- | --- |
| 1 | Zn | 0.8214 | 0.6741 | 0.9687 |
| 2 | Zn | 0.1577 | 0.4916 | 0.8237 |
| 3 | Y | 0.4989 | 0.0031 | 0.4936 |
| 4 | Y | 0.9978 | 0.0031 | 0.4936 |
| 5 | Y | 0.2493 | 0.8047 | 0.6938 |
| 6 | Y | 0.7475 | 0.8038 | 0.6911 |
| 7 | Y | 0.2454 | 0.1964 | 0.2944 |
| 8 | Y | 0.7504 | 0.2022 | 0.2985 |
| 9 | Y | 0.4466 | 0.2039 | 0.6893 |
| 10 | Y | 0.9462 | 0.1997 | 0.6928 |
| 11 | Y | 0.5493 | 0.8059 | 0.2926 |
| 12 | Y | 0.0755 | 0.5075 | 0.2456 |
| 13 | Y | 0.0090 | 0.5020 | 0.5160 |
| 14 | Y | 0.4834 | 0.5020 | 0.4647 |
| 15 | Y | 0.9864 | 0.9794 | 0.9934 |
| 16 | Y | 0.5124 | 0.0314 | 0.9934 |
| 17 | Y | 0.3016 | 0.5021 | 0.1011 |
| 18 | Y | 0.6954 | 0.3976 | 0.9932 |
| 19 | Y | 0.9220 | 0.2511 | 0.9899 |
| 20 | Y | 0.4192 | 0.5070 | 0.7440 |
| 21 | Y | 0.6776 | 0.5075 | 0.2456 |
| 22 | Y | 0.1651 | 0.7514 | 0.9911 |
| 23 | Y | 0.3190 | 0.2511 | 0.9899 |
| 24 | Y | 0.8318 | 0.5070 | 0.7440 |
| 25 | Y | 0.0517 | 0.8044 | 0.2990 |
| 26 | Y | 0.5775 | 0.7514 | 0.9911 |
| 27 | Sn | 0.8502 | 0.7050 | 0.4958 |
| 28 | Sn | 0.3477 | 0.0008 | 0.1944 |
| 29 | Sn | 0.6455 | 0.0015 | 0.7913 |
| 30 | Sn | 0.1484 | 0.3018 | 0.4945 |
| 31 | Sn | 0.6479 | 0.3018 | 0.4945 |
| 32 | Sn | 0.1474 | 0.0015 | 0.7913 |
| 33 | Sn | 0.8475 | 0.0008 | 0.1944 |
| 34 | Sn | 0.3506 | 0.7050 | 0.4958 |

It was repeated 2×2×2 times, which gives 272 atoms and a box 15.6 Å wide at its narrowest. The time step was 3 fs, set by the lightest atom.

## Heating until it flows

Three independent runs began at 100 K and were heated at 20 K/ps at zero pressure, with the cell free to change size and shape. The first run's table has every element. Each row is a mean over 2 ps. An element's order is the projection of its 20 strongest Bragg amplitudes on those of the crystal at rest, Re Σ F(hkl) F₀(hkl)* / Σ |F₀(hkl)|². Vibration lowers it gently, and melting takes it to 0. Its move is the mean squared shift, in Å², of its atoms' mean positions since two rows before. The order counts as lost from where its mean over the atoms stays under 0.25, which sliding layers or turning groups can bring about too. The box flows from where every element's move stays over 1.5 Å².

| T (K) | Enthalpy (meV/atom) | V (Å³/atom) | Zn order | Y order | Sn order | Mean order | Zn move | Y move | Sn move |
| --- | --- | --- | --- | --- | --- | --- | --- | --- | --- |
| 120 | 0.0 | 28.777 | 0.95 | 0.99 | 0.99 | 0.99 | 0.00 | 0.00 | 0.00 |
| 160 | 10.0 | 28.840 | 0.95 | 0.99 | 0.99 | 0.99 | 0.02 | 0.00 | 0.00 |
| 199 | 18.2 | 28.885 | 0.93 | 0.98 | 0.99 | 0.98 | 0.03 | 0.00 | 0.00 |
| 239 | 30.8 | 28.877 | 0.93 | 0.98 | 0.99 | 0.98 | 0.03 | 0.00 | 0.00 |
| 279 | 41.0 | 28.932 | 0.94 | 0.98 | 0.98 | 0.98 | 0.02 | 0.00 | 0.00 |
| 319 | 48.7 | 28.967 | 0.94 | 0.97 | 0.98 | 0.97 | 0.05 | 0.00 | 0.00 |
| 358 | 59.1 | 28.928 | 0.93 | 0.97 | 0.98 | 0.97 | 0.02 | 0.00 | 0.00 |
| 398 | 73.2 | 29.082 | 0.94 | 0.97 | 0.98 | 0.97 | 0.04 | 0.00 | 0.00 |
| 438 | 86.2 | 29.038 | 0.92 | 0.96 | 0.98 | 0.96 | 0.02 | 0.00 | 0.00 |
| 478 | 92.7 | 29.111 | 0.91 | 0.96 | 0.97 | 0.96 | 0.05 | 0.00 | 0.00 |
| 518 | 105.1 | 29.274 | 0.92 | 0.96 | 0.97 | 0.96 | 0.03 | 0.00 | 0.00 |
| 557 | 113.5 | 29.186 | 0.91 | 0.95 | 0.97 | 0.96 | 0.05 | 0.00 | 0.00 |
| 597 | 121.2 | 29.189 | 0.88 | 0.95 | 0.96 | 0.95 | 0.05 | 0.00 | 0.00 |
| 637 | 133.3 | 29.315 | 0.90 | 0.94 | 0.96 | 0.95 | 0.03 | 0.00 | 0.00 |
| 677 | 144.7 | 29.316 | 0.90 | 0.94 | 0.96 | 0.94 | 0.03 | 0.00 | 0.00 |
| 716 | 151.4 | 29.356 | 0.89 | 0.94 | 0.96 | 0.94 | 0.03 | 0.00 | 0.00 |
| 756 | 170.2 | 29.524 | 0.87 | 0.93 | 0.95 | 0.93 | 0.06 | 0.00 | 0.00 |
| 796 | 181.9 | 29.372 | 0.88 | 0.93 | 0.95 | 0.94 | 0.04 | 0.01 | 0.01 |
| 836 | 195.8 | 29.432 | 0.90 | 0.93 | 0.95 | 0.93 | 0.10 | 0.01 | 0.01 |
| 876 | 208.7 | 29.506 | 0.84 | 0.93 | 0.94 | 0.92 | 0.09 | 0.01 | 0.01 |
| 915 | 204.6 | 29.656 | 0.88 | 0.93 | 0.94 | 0.93 | 0.08 | 0.01 | 0.00 |
| 955 | 222.3 | 29.673 | 0.83 | 0.91 | 0.94 | 0.91 | 0.16 | 0.02 | 0.02 |
| 995 | 234.2 | 29.780 | 0.87 | 0.91 | 0.94 | 0.92 | 0.04 | 0.01 | 0.00 |
| 1035 | 243.9 | 29.663 | 0.85 | 0.91 | 0.93 | 0.91 | 0.16 | 0.02 | 0.01 |
| 1074 | 257.2 | 29.633 | 0.86 | 0.90 | 0.93 | 0.91 | 0.08 | 0.01 | 0.00 |
| 1114 | 273.4 | 30.029 | 0.86 | 0.89 | 0.92 | 0.90 | 0.10 | 0.01 | 0.01 |
| 1154 | 288.2 | 29.983 | 0.86 | 0.89 | 0.92 | 0.89 | 0.09 | 0.01 | 0.01 |
| 1194 | 284.3 | 30.020 | 0.82 | 0.89 | 0.93 | 0.90 | 0.13 | 0.02 | 0.01 |
| 1234 | 294.9 | 29.911 | 0.81 | 0.90 | 0.93 | 0.90 | 0.19 | 0.01 | 0.01 |
| 1273 | 304.0 | 29.929 | 0.86 | 0.89 | 0.91 | 0.89 | 0.14 | 0.01 | 0.01 |
| 1313 | 326.0 | 29.913 | 0.85 | 0.88 | 0.92 | 0.89 | 0.21 | 0.01 | 0.01 |
| 1353 | 337.4 | 30.334 | 0.80 | 0.87 | 0.90 | 0.88 | 0.26 | 0.02 | 0.02 |
| 1393 | 345.3 | 30.276 | 0.82 | 0.87 | 0.89 | 0.87 | 0.16 | 0.02 | 0.01 |
| 1433 | 350.8 | 30.278 | 0.80 | 0.88 | 0.90 | 0.88 | 0.36 | 0.02 | 0.01 |
| 1472 | 371.9 | 30.179 | 0.83 | 0.86 | 0.88 | 0.87 | 0.33 | 0.04 | 0.02 |
| 1512 | 371.5 | 30.070 | 0.83 | 0.87 | 0.90 | 0.87 | 0.26 | 0.02 | 0.01 |
| 1552 | 392.4 | 30.261 | 0.81 | 0.86 | 0.89 | 0.86 | 0.27 | 0.02 | 0.01 |
| 1592 | 412.0 | 30.426 | 0.81 | 0.85 | 0.88 | 0.85 | 0.16 | 0.02 | 0.01 |
| 1631 | 406.8 | 30.424 | 0.79 | 0.84 | 0.88 | 0.84 | 0.30 | 0.04 | 0.03 |
| 1671 | 427.2 | 30.464 | 0.75 | 0.83 | 0.86 | 0.83 | 0.85 | 0.04 | 0.03 |
| 1711 | 432.8 | 30.503 | 0.69 | 0.84 | 0.88 | 0.84 | 0.98 | 0.07 | 0.02 |
| 1751 | 471.5 | 31.065 | 0.65 | 0.81 | 0.85 | 0.81 | 1.01 | 0.05 | 0.03 |
| 1791 | 490.5 | 30.938 | 0.53 | 0.78 | 0.83 | 0.78 | 3.77 | 0.13 | 0.04 |
| 1830 | 500.2 | 31.162 | 0.51 | 0.77 | 0.84 | 0.77 | 1.95 | 0.13 | 0.03 |
| 1870 | 497.3 | 31.043 | 0.42 | 0.77 | 0.83 | 0.76 | 3.67 | 0.22 | 0.07 |
| 1910 | 520.9 | 30.795 | 0.18 | 0.76 | 0.81 | 0.74 | 6.06 | 0.23 | 0.05 |
| 1950 | 562.2 | 31.006 | 0.20 | 0.68 | 0.76 | 0.67 | 7.51 | 0.54 | 0.19 |
| 1989 | 561.2 | 31.125 | 0.34 | 0.72 | 0.80 | 0.72 | 13.68 | 0.71 | 0.19 |
| 2029 | 597.4 | 31.544 | 0.18 | 0.60 | 0.70 | 0.60 | 6.27 | 0.92 | 0.53 |
| 2069 | 628.5 | 31.933 | 0.13 | 0.50 | 0.61 | 0.50 | 8.40 | 1.90 | 0.92 |
| 2109 | 672.6 | 31.462 | 0.11 | 0.34 | 0.43 | 0.35 | 5.74 | 2.65 | 1.41 |
| 2149 | 721.2 | 31.993 | 0.08 | 0.14 | 0.24 | 0.16 | 9.02 | 3.61 | 3.11 |
| 2188 | 721.4 | 31.813 | 0.05 | 0.04 | 0.08 | 0.05 | 11.95 | 4.89 | 5.99 |
| 2228 | 758.2 | 32.193 | 0.01 | 0.00 | 0.02 | 0.00 | 13.81 | 6.34 | 6.35 |
| 2268 | 781.2 | 32.281 | -0.03 | -0.02 | 0.00 | -0.02 | 17.59 | 7.00 | 6.81 |
| 2308 | 790.5 | 32.495 | -0.04 | 0.01 | -0.02 | 0.00 | 15.59 | 9.05 | 8.56 |

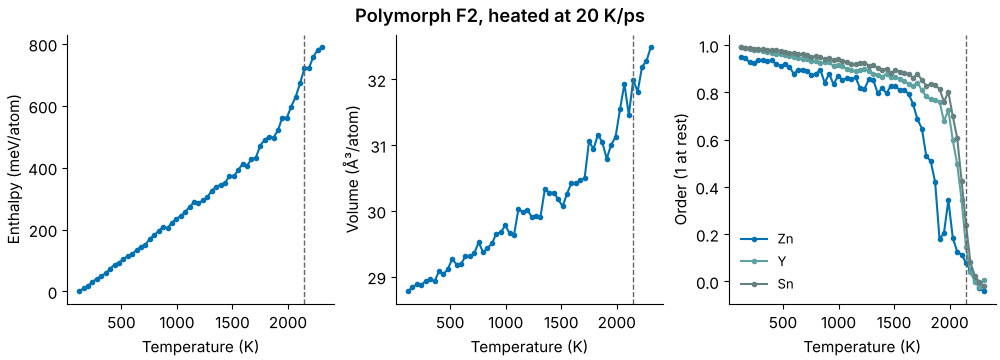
The enthalpy (from the first point), volume and each element's order as polymorph F2 is heated at 20 K/ps in the learned potential. The dashed line, at 2149 K, is where the order's mean over the atoms falls under 0.25 for good.

Heated at 20 K/ps, the crystal lost its order at about 2149 K and flowed from there. A perfect crystal with no surface superheats at this rate, so it would melt below where it flowed.

Another run, with the order's mean over the atoms, and the least move among the elements:

| T (K) | Enthalpy (meV/atom) | V (Å³/atom) | Mean order | Move |
| --- | --- | --- | --- | --- |
| 120 | 0.0 | 28.748 | 0.99 | 0.00 |
| 160 | 10.3 | 28.803 | 0.99 | 0.00 |
| 199 | 21.9 | 28.828 | 0.98 | 0.00 |
| 239 | 31.1 | 28.945 | 0.98 | 0.00 |
| 279 | 41.1 | 28.926 | 0.98 | 0.00 |
| 319 | 52.2 | 28.979 | 0.97 | 0.00 |
| 358 | 61.7 | 28.996 | 0.97 | 0.00 |
| 398 | 70.6 | 28.999 | 0.97 | 0.00 |
| 438 | 83.9 | 29.109 | 0.96 | 0.00 |
| 478 | 98.2 | 29.191 | 0.96 | 0.00 |
| 518 | 102.3 | 29.166 | 0.96 | 0.00 |
| 557 | 113.7 | 29.103 | 0.95 | 0.00 |
| 597 | 122.4 | 29.263 | 0.95 | 0.00 |
| 637 | 135.4 | 29.249 | 0.95 | 0.00 |
| 677 | 144.4 | 29.283 | 0.94 | 0.00 |
| 716 | 155.5 | 29.413 | 0.94 | 0.00 |
| 756 | 171.6 | 29.544 | 0.94 | 0.00 |
| 796 | 170.9 | 29.597 | 0.94 | 0.00 |
| 836 | 191.9 | 29.656 | 0.93 | 0.00 |
| 876 | 197.5 | 29.601 | 0.93 | 0.00 |
| 915 | 211.0 | 29.559 | 0.92 | 0.00 |
| 955 | 219.6 | 29.578 | 0.92 | 0.00 |
| 995 | 236.9 | 29.651 | 0.92 | 0.00 |
| 1035 | 238.3 | 29.638 | 0.92 | 0.00 |
| 1074 | 255.2 | 29.787 | 0.91 | 0.00 |
| 1114 | 263.6 | 29.859 | 0.90 | 0.01 |
| 1154 | 273.3 | 29.822 | 0.90 | 0.01 |
| 1194 | 282.3 | 30.011 | 0.90 | 0.01 |
| 1234 | 308.3 | 30.216 | 0.89 | 0.01 |
| 1273 | 313.7 | 30.019 | 0.89 | 0.02 |
| 1313 | 329.0 | 30.227 | 0.88 | 0.01 |
| 1353 | 347.0 | 30.393 | 0.88 | 0.01 |
| 1393 | 354.9 | 30.241 | 0.88 | 0.01 |
| 1433 | 371.7 | 30.229 | 0.85 | 0.05 |
| 1472 | 376.9 | 30.076 | 0.85 | 0.08 |
| 1512 | 388.4 | 30.192 | 0.84 | 0.06 |
| 1552 | 412.9 | 30.392 | 0.83 | 0.02 |
| 1592 | 412.8 | 30.550 | 0.81 | 0.07 |
| 1631 | 428.1 | 30.651 | 0.82 | 0.02 |
| 1671 | 434.8 | 30.475 | 0.81 | 0.09 |
| 1711 | 449.0 | 30.383 | 0.78 | 0.09 |
| 1751 | 449.1 | 30.547 | 0.79 | 0.08 |
| 1791 | 497.4 | 31.047 | 0.74 | 0.06 |
| 1830 | 511.4 | 30.792 | 0.71 | 0.21 |
| 1870 | 519.9 | 30.921 | 0.69 | 0.14 |
| 1910 | 538.9 | 31.078 | 0.68 | 0.25 |
| 1950 | 583.3 | 31.335 | 0.62 | 0.40 |
| 1989 | 597.5 | 31.140 | 0.51 | 0.64 |
| 2029 | 653.2 | 31.318 | 0.23 | 2.89 |
| 2069 | 669.3 | 31.469 | 0.06 | 4.81 |
| 2109 | 736.9 | 32.004 | 0.02 | 5.14 |
| 2149 | 755.9 | 32.342 | 0.01 | 8.49 |
| 2188 | 753.9 | 31.735 | -0.01 | 8.88 |
| 2228 | 771.1 | 32.229 | 0.00 | 8.05 |

Another run, with the order's mean over the atoms, and the least move among the elements:

| T (K) | Enthalpy (meV/atom) | V (Å³/atom) | Mean order | Move |
| --- | --- | --- | --- | --- |
| 120 | 0.0 | 28.741 | 0.99 | 0.00 |
| 160 | 9.1 | 28.822 | 0.99 | 0.00 |
| 199 | 20.5 | 28.876 | 0.98 | 0.00 |
| 239 | 30.0 | 28.963 | 0.98 | 0.00 |
| 279 | 43.1 | 28.934 | 0.98 | 0.00 |
| 319 | 54.1 | 28.999 | 0.97 | 0.00 |
| 358 | 61.7 | 29.038 | 0.97 | 0.00 |
| 398 | 70.4 | 29.104 | 0.97 | 0.00 |
| 438 | 83.0 | 29.110 | 0.96 | 0.00 |
| 478 | 98.6 | 29.117 | 0.96 | 0.00 |
| 518 | 102.3 | 29.153 | 0.96 | 0.00 |
| 557 | 116.2 | 29.232 | 0.95 | 0.00 |
| 597 | 123.5 | 29.275 | 0.95 | 0.00 |
| 637 | 137.8 | 29.311 | 0.95 | 0.00 |
| 677 | 142.9 | 29.356 | 0.95 | 0.00 |
| 716 | 156.1 | 29.481 | 0.94 | 0.00 |
| 756 | 165.8 | 29.375 | 0.94 | 0.00 |
| 796 | 179.3 | 29.525 | 0.93 | 0.00 |
| 836 | 185.6 | 29.492 | 0.94 | 0.00 |
| 876 | 196.6 | 29.448 | 0.92 | 0.01 |
| 915 | 214.3 | 29.723 | 0.92 | 0.01 |
| 955 | 215.9 | 29.646 | 0.92 | 0.00 |
| 995 | 228.9 | 29.833 | 0.91 | 0.01 |
| 1035 | 241.9 | 29.665 | 0.92 | 0.00 |
| 1074 | 244.9 | 29.818 | 0.91 | 0.01 |
| 1114 | 263.4 | 29.793 | 0.90 | 0.00 |
| 1154 | 273.8 | 29.921 | 0.90 | 0.01 |
| 1194 | 289.9 | 29.773 | 0.90 | 0.01 |
| 1234 | 297.7 | 29.946 | 0.88 | 0.01 |
| 1273 | 309.9 | 30.008 | 0.89 | 0.01 |
| 1313 | 329.2 | 30.238 | 0.88 | 0.02 |
| 1353 | 331.7 | 30.427 | 0.87 | 0.02 |
| 1393 | 352.4 | 30.258 | 0.87 | 0.01 |
| 1433 | 361.6 | 30.399 | 0.86 | 0.02 |
| 1472 | 372.6 | 30.305 | 0.85 | 0.01 |
| 1512 | 401.3 | 30.488 | 0.83 | 0.02 |
| 1552 | 407.4 | 30.479 | 0.83 | 0.02 |
| 1592 | 414.9 | 30.580 | 0.84 | 0.02 |
| 1631 | 423.2 | 30.584 | 0.84 | 0.03 |
| 1671 | 432.3 | 30.689 | 0.81 | 0.04 |
| 1711 | 465.7 | 30.700 | 0.81 | 0.04 |
| 1751 | 460.3 | 30.617 | 0.79 | 0.03 |
| 1791 | 478.1 | 30.764 | 0.78 | 0.04 |
| 1830 | 508.5 | 31.310 | 0.76 | 0.03 |
| 1870 | 554.3 | 31.548 | 0.70 | 0.08 |
| 1910 | 549.1 | 31.200 | 0.71 | 0.17 |
| 1950 | 558.9 | 31.110 | 0.71 | 0.33 |
| 1989 | 535.8 | 31.240 | 0.71 | 0.37 |
| 2029 | 575.8 | 31.245 | 0.67 | 0.16 |
| 2069 | 580.9 | 31.302 | 0.65 | 0.06 |
| 2109 | 617.7 | 31.423 | 0.62 | 0.13 |
| 2149 | 622.9 | 31.493 | 0.52 | 0.88 |
| 2188 | 693.1 | 31.479 | 0.37 | 2.04 |
| 2228 | 752.1 | 31.741 | 0.20 | 2.65 |
| 2268 | 797.6 | 32.299 | 0.09 | 4.93 |
| 2308 | 789.4 | 32.413 | 0.02 | 6.54 |
| 2347 | 818.5 | 32.510 | 0.03 | 8.61 |
| 2387 | 814.6 | 32.423 | 0.02 | 9.38 |
| 2427 | 857.0 | 32.634 | 0.01 | 10.39 |

Read in the same way, the runs give:

| Run | Order lost (K) | Flows (K) |
| --- | --- | --- |
| 1 | 2149 | 2149 |
| 2 | 2029 | 2029 |
| 3 | 2228 | 2188 |

Over 3 independent heating runs the order was lost at 2135 ± 58 K. That error is the runs' scatter, and leaves out the potential's own. It is the standard error of the mean, or half the step between rows if that is larger.

## The crystal beside its own melt

A second copy of the box was melted, and cooled to 1510 K. That melt and the crystal were each followed there for 8 ps at zero pressure. The enthalpy is from the crystal at rest. Errors are from five blocks, and are doubled, since blocks so short are correlated.

|  | Enthalpy (meV/atom) | V (Å³/atom) |
| --- | --- | --- |
| Crystal | 410.7 ± 9.1 | 30.421 ± 0.104 |
| Melt | 537.7 ± 14.4 | 30.822 ± 0.110 |

So the heat of melting at that temperature is 537.7 − 410.7 = 127 ± 17 meV per atom, and the volume changes by 30.822/30.421 − 1 = 1%. A melt that is thick at that temperature may not have had time to settle, which those errors leave out.

A surface takes away the barrier to melting, so such a melt was stacked on a slab of the crystal 42.1 Å thick, cut across the c axis where that leaves the least dipole. That gave 816 atoms, 65.0 Å long, with two interfaces of 389 Å². Copies settled for 4 ps at each temperature and then ran for 40 ps at zero pressure. Melting takes up heat and freezing gives it out, so the enthalpy shows which side grows. The table has it in meV per atom, from the mean of each run's first three values.

| Time (ps) | 1200 K | 1350 K | 1500 K | 1650 K | 1800 K | 1960 K |
| --- | --- | --- | --- | --- | --- | --- |
| 1 | 4.0 | 1.6 | 3.6 | 5.4 | 7.6 | -7.2 |
| 3 | 1.5 | -2.4 | -0.2 | -7.4 | -4.1 | -3.5 |
| 5 | -5.5 | 0.8 | -3.4 | 1.9 | -3.6 | 10.7 |
| 7 | -7.0 | 3.7 | -11.6 | -1.9 | -0.5 | 4.8 |
| 9 | -13.0 | -10.4 | -5.9 | 4.9 | -10.5 | 7.9 |
| 11 | -12.7 | 2.0 | -2.4 | 1.6 | -7.0 | 26.2 |
| 13 | -16.8 | -3.8 | 3.7 | 11.2 | -1.8 | 28.1 |
| 15 | -6.9 | -2.0 | 3.0 | -0.3 | -0.2 | 31.4 |
| 17 | -16.6 | -9.1 | 0.9 | -1.0 | 9.1 | 39.8 |
| 19 | -12.2 | -13.2 | 6.9 | -4.2 | 26.2 | 25.5 |
| 21 | -3.4 | -12.1 | 0.5 | 10.5 | 9.4 | 26.5 |
| 23 | -10.0 | -13.2 | 1.5 | 9.2 | 19.0 | 23.6 |
| 25 | -11.2 | -10.2 | 6.6 | 2.8 | 27.7 | 38.4 |
| 27 | -15.1 | -12.2 | 9.0 | -2.9 | 24.3 | 26.1 |
| 29 | -7.4 | -17.2 | 4.7 | 4.1 | 34.8 | 43.8 |
| 31 | -12.6 | -17.3 | -0.4 | 10.2 | 27.7 | 44.8 |
| 33 | -18.2 | -17.8 | -5.8 | 9.9 | 12.1 | 26.5 |
| 35 | -10.9 | -23.7 | 3.2 | 9.5 | 21.9 | 31.8 |
| 37 | -17.0 | -14.6 | 0.4 | 18.2 | 35.2 | 30.6 |
| 39 | -13.5 | -19.4 | 2.9 | 11.9 | 44.5 | 20.2 |

The mean of the last three values, over the heat of melting of 127 meV per atom, is the run's rise, which is about the share of the box that melted between those times. It misses what melted sooner, so it can be small in a hot run whose slab has gone. Its error is from the scatter between successive values, taken 1.6 times since they are correlated. The table also gives the share of each element's atoms in the slab that ended within 1.5 Å of where they began, and the share of the melt's atoms within 0.7 Å of the crystal's lattice, carried on beyond its faces, at the start and at the end. A run melts if its rise is over 6% and over twice its error. If instead no element kept 30% of its places, its slab counts as gone, by melting while it settled, provided that a colder run melted. Otherwise it has only left its places, as sliding would do too. It grows if half the melt ends on the lattice, or if the enthalpy fell by 6% and the share on the lattice rose by 10 points, since a cold melt also gives out heat by relaxing.

| T (K) | Rise (%) | Zn kept (%) | Y kept (%) | Sn kept (%) | Melt on the lattice (%) | Verdict |
| --- | --- | --- | --- | --- | --- | --- |
| 1200 | -11 ± 4 | 78 | 92 | 94 | 6 to 7 | steady |
| 1350 | -15 ± 4 | 72 | 88 | 91 | 6 to 7 | steady |
| 1500 | 2 ± 4 | 28 | 74 | 80 | 5 to 4 | steady |
| 1650 | 10 ± 5 | 34 | 60 | 70 | 5 to 3 | steady |
| 1800 | 27 ± 7 | 3 | 41 | 61 | 3 to 1 | melts |
| 1960 | 22 ± 7 | 0 | 1 | 3 | 2 to 1 | melts |

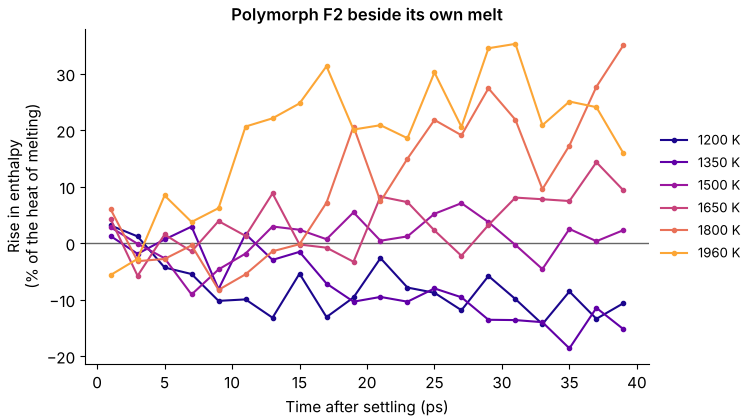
The enthalpy of a box of polymorph F2 and its melt against time, at 6 temperatures, from each run's start and as a share of the heat of melting. A rising line is melting, and a falling one is growth or a relaxing melt. A level line is a slab that neither melts nor grows, or one that has already gone.

Beside its own melt it melted from 1800 K, and at 1650 K did not clearly melt in 40 ps. It was never seen to grow, so the melting point may be well below 1800 K, and below runs in which the slab stood. A complex crystal grows far more slowly than it melts, and a slab this thin can melt a little below the bulk. This is melting to a liquid of the same composition, and a real sample may first split into other compounds, which takes longer than any of these runs.

## Runs at fixed temperatures

Independent runs began from the crystal at rest. Each settled for 10 ps and was measured for 20 ps at zero pressure, and then ran for 20 ps in its mean cell with a weak thermostat, so that the vibrations are undisturbed. The temperatures were chosen from the runs above. The enthalpy is measured from the crystal at rest, and errors are from five blocks.

| T set (K) | T found (K) | Enthalpy (meV/atom) | V (Å³/atom) | a (Å) | b (Å) | c (Å) | α (°) | β (°) | γ (°) |
| --- | --- | --- | --- | --- | --- | --- | --- | --- | --- |
| 300 | 308 | 79.9 ± 0.7 | 28.982 ± 0.011 | 9.261 ± 0.004 | 11.309 ± 0.008 | 11.310 ± 0.006 | 80.25 ± 0.09 | 114.14 ± 0.03 | 114.27 ± 0.04 |
| 600 | 600 | 157.4 ± 1.4 | 29.295 ± 0.020 | 9.243 ± 0.008 | 11.372 ± 0.005 | 11.362 ± 0.010 | 80.51 ± 0.10 | 113.95 ± 0.05 | 114.13 ± 0.07 |
| 900 | 912 | 242.0 ± 2.7 | 29.600 ± 0.009 | 9.305 ± 0.015 | 11.391 ± 0.011 | 11.387 ± 0.013 | 80.50 ± 0.13 | 114.17 ± 0.13 | 113.93 ± 0.08 |
| 1225 | 1237 | 334.6 ± 2.6 | 30.030 ± 0.032 | 9.347 ± 0.013 | 11.428 ± 0.007 | 11.433 ± 0.014 | 80.40 ± 0.23 | 114.04 ± 0.13 | 113.69 ± 0.08 |
| 1525 | 1515 | 435.7 ± 2.4 | 30.606 ± 0.020 | 9.275 ± 0.014 | 11.596 ± 0.024 | 11.535 ± 0.026 | 80.51 ± 0.32 | 113.69 ± 0.10 | 113.61 ± 0.15 |

A run that is still changing shows a drift. These are successive tenths of each measured stretch, as the enthalpy in meV per atom and V in Å³ per atom.

| Tenth | 300 K | 600 K | 900 K | 1225 K | 1525 K |
| --- | --- | --- | --- | --- | --- |
| 1 | 77.3, 28.971 | 159.5, 29.334 | 232.0, 29.477 | 334.8, 30.008 | 433.2, 30.476 |
| 2 | 79.2, 28.995 | 157.7, 29.376 | 253.7, 29.685 | 351.9, 30.121 | 430.7, 30.592 |
| 3 | 81.6, 29.058 | 159.3, 29.282 | 230.6, 29.584 | 339.1, 30.006 | 433.1, 30.531 |
| 4 | 83.3, 28.972 | 160.6, 29.237 | 235.5, 29.584 | 334.6, 30.033 | 451.2, 30.718 |
| 5 | 79.5, 28.940 | 155.7, 29.322 | 245.7, 29.542 | 325.3, 29.982 | 444.7, 30.710 |
| 6 | 80.6, 28.960 | 157.8, 29.255 | 241.8, 29.650 | 330.3, 29.903 | 436.7, 30.589 |
| 7 | 77.8, 28.962 | 158.9, 29.332 | 252.6, 29.661 | 336.7, 30.108 | 431.8, 30.736 |
| 8 | 81.0, 29.017 | 160.1, 29.314 | 246.3, 29.592 | 327.7, 30.151 | 432.2, 30.505 |
| 9 | 80.6, 28.938 | 153.4, 29.326 | 240.4, 29.535 | 328.6, 30.025 | 437.0, 30.530 |
| 10 | 78.3, 29.009 | 151.3, 29.171 | 241.2, 29.689 | 337.4, 29.958 | 425.9, 30.667 |

Straight lines were put through the runs at 300, 600, 900 and 1225 K. They take the two coldest runs, and further ones for as long as the framework stands, no element diffuses and the relaxed frame stays within 3 meV per atom of the coldest's (below). A line's slope is Σ (T − T̄) y / Σ (T − T̄)², where T is the temperature found and Σ (T − T̄)² = 480465 K². With y = ln V, the volume's expansion is 18.139/480465 = 38 ± 2 × 10⁻⁶/K. The same for a, b and c gives 11 ± 4, 11 ± 2 and 11 ± 1 × 10⁻⁶/K. With y the enthalpy in meV, the heat capacity is 131639/480465 = 0.2740 meV/K per atom, or 3.18 ± 0.04 k. The errors are from the blocks' errors, or from the points' scatter about the line where that is larger. These are means over that range with classical nuclei, and a classical harmonic crystal has exactly 3 k.

## Whether it survives

The last frame of each run was relaxed at 0 K, cell and all. A crystal that only vibrated returns to its starting energy, one that gathered defects ends above it, and an end below it is a lower structure or distortion that this box can hold. The framework counts as standing if the order's mean over the atoms is over 0.2 and some element's is over 0.3.

| T (K) | Zn order | Y order | Sn order | Mean order | Relaxed energy (meV/atom) | Relaxed V (Å³/atom) | Atoms off their sites |
| --- | --- | --- | --- | --- | --- | --- | --- |
| 300 | 0.93 | 0.98 | 0.98 | 0.98 | -0.2 | 28.687 | 5 Zn |
| 600 | 0.90 | 0.95 | 0.97 | 0.95 | -0.2 | 28.687 | 3 Zn |
| 900 | 0.89 | 0.92 | 0.95 | 0.93 | -0.1 | 28.682 | 3 Zn |
| 1225 | 0.83 | 0.89 | 0.91 | 0.89 | 1.5 | 28.714 | 3 Zn, 1 Y |
| 1525 | 0.09 | 0.80 | 0.85 | 0.77 | 11.6 | 28.893 | 16 Zn, 55 Y, 1 Sn |

The framework stood for 50 ps at 300, 600, 900, 1225 and 1525 K. That from 1525 K ended 11.6 meV per atom above the starting structure, with 72 atoms more than 0.7 Å from any starting site of their element, and 1225 K gave a higher state too. That from 900 K ended level with the starting structure, with 3 atoms more than 0.7 Å from any starting site of their element, and 300 and 600 K gave such a state too. Zn changed place at 1525 K without travelling far, whether by hops, by groups that turn or by a part that slid.

## Thermal motion

The atoms' paths were followed over the last 40 ps of each run.

The mean squared displacement of Zn, in Å²:

| Time (ps) | 300 K | 600 K | 900 K | 1225 K | 1525 K |
| --- | --- | --- | --- | --- | --- |
| 0.05 | 0.027 | 0.052 | 0.081 | 0.108 | 0.136 |
| 0.10 | 0.078 | 0.152 | 0.236 | 0.317 | 0.387 |
| 0.15 | 0.124 | 0.239 | 0.368 | 0.492 | 0.590 |
| 0.26 | 0.235 | 0.432 | 0.635 | 0.815 | 0.933 |
| 0.46 | 0.377 | 0.617 | 0.829 | 1.014 | 1.321 |
| 0.77 | 0.378 | 0.587 | 0.720 | 0.979 | 1.704 |
| 1.33 | 0.266 | 0.497 | 0.705 | 0.989 | 2.379 |
| 2.29 | 0.294 | 0.519 | 0.709 | 0.966 | 3.320 |
| 3.98 | 0.293 | 0.544 | 0.728 | 0.939 | 4.964 |
| 6.02 | 0.298 | 0.533 | 0.732 | 0.959 | 6.566 |
| 8.01 | 0.301 | 0.536 | 0.679 | 0.941 | 8.395 |
| 10.00 | 0.304 | 0.539 | 0.717 | 0.965 | 9.639 |
| 11.98 | 0.308 | 0.571 | 0.734 | 0.923 | 10.664 |
| 13.97 | 0.329 | 0.509 | 0.756 | 0.968 | 11.607 |
| 16.01 | 0.317 | 0.491 | 0.677 | 0.945 | 12.314 |

The mean squared displacement of Y, in Å²:

| Time (ps) | 300 K | 600 K | 900 K | 1225 K | 1525 K |
| --- | --- | --- | --- | --- | --- |
| 0.05 | 0.020 | 0.039 | 0.060 | 0.081 | 0.103 |
| 0.10 | 0.057 | 0.112 | 0.175 | 0.238 | 0.307 |
| 0.15 | 0.079 | 0.157 | 0.248 | 0.345 | 0.458 |
| 0.26 | 0.076 | 0.156 | 0.254 | 0.369 | 0.533 |
| 0.46 | 0.069 | 0.143 | 0.238 | 0.346 | 0.555 |
| 0.77 | 0.062 | 0.126 | 0.210 | 0.313 | 0.554 |
| 1.33 | 0.067 | 0.135 | 0.224 | 0.327 | 0.591 |
| 2.29 | 0.062 | 0.129 | 0.214 | 0.318 | 0.643 |
| 3.98 | 0.063 | 0.129 | 0.219 | 0.320 | 0.719 |
| 6.02 | 0.062 | 0.133 | 0.213 | 0.320 | 0.781 |
| 8.01 | 0.064 | 0.130 | 0.213 | 0.324 | 0.861 |
| 10.00 | 0.065 | 0.128 | 0.216 | 0.323 | 0.892 |
| 11.98 | 0.066 | 0.137 | 0.223 | 0.316 | 0.913 |
| 13.97 | 0.063 | 0.135 | 0.222 | 0.320 | 0.986 |
| 16.01 | 0.065 | 0.133 | 0.217 | 0.324 | 1.022 |

The mean squared displacement of Sn, in Å²:

| Time (ps) | 300 K | 600 K | 900 K | 1225 K | 1525 K |
| --- | --- | --- | --- | --- | --- |
| 0.05 | 0.015 | 0.029 | 0.046 | 0.060 | 0.077 |
| 0.10 | 0.044 | 0.086 | 0.135 | 0.181 | 0.234 |
| 0.15 | 0.062 | 0.123 | 0.197 | 0.271 | 0.358 |
| 0.26 | 0.061 | 0.122 | 0.207 | 0.301 | 0.432 |
| 0.46 | 0.047 | 0.095 | 0.165 | 0.242 | 0.394 |
| 0.77 | 0.045 | 0.091 | 0.159 | 0.238 | 0.393 |
| 1.33 | 0.052 | 0.103 | 0.172 | 0.247 | 0.407 |
| 2.29 | 0.047 | 0.097 | 0.165 | 0.236 | 0.440 |
| 3.98 | 0.047 | 0.096 | 0.167 | 0.242 | 0.499 |
| 6.02 | 0.047 | 0.097 | 0.165 | 0.242 | 0.565 |
| 8.01 | 0.049 | 0.099 | 0.158 | 0.243 | 0.658 |
| 10.00 | 0.047 | 0.096 | 0.171 | 0.247 | 0.753 |
| 11.98 | 0.048 | 0.097 | 0.167 | 0.244 | 0.832 |
| 13.97 | 0.050 | 0.100 | 0.165 | 0.247 | 0.930 |
| 16.01 | 0.048 | 0.098 | 0.169 | 0.239 | 1.000 |

U is the variance of an atom's position along one direction, for the atoms that kept to one site, with their mean position over each picosecond within 1 Å of it, and B = 8π²U is the thermal factor that diffraction would measure. Their errors are from the scatter among copies of one site, and from how far the run was off its temperature, and are doubled, since the copies don't move independently. The counts and the furthest move compare an atom's mean position in the last picosecond with that in the first, so they leave out vibration and fast turning. D is a sixth of the slope of the mean squared displacement, between a tenth and four tenths of the run. It is resolved if it's over three times its error, from resampling the atoms, and ten atoms went beyond 2 Å, or if it's over twice its error and five went beyond 6 Å. The element then diffuses if two went beyond 6 Å, and otherwise D is an upper limit. Short of that, it changes place if any atom went beyond 2 Å, and strays if over a quarter of its atoms didn't keep to one site. Otherwise it vibrates, off its site if half its atoms ended over 0.5 Å from any.

| T (K) | Element | Atoms | Kept one site | Median from a site (Å) | U (Å²) | B (Å²) | Over 2 Å | Over 6 Å | Furthest (Å) | D (cm²/s) | Verdict |
| --- | --- | --- | --- | --- | --- | --- | --- | --- | --- | --- | --- |
| 300 | Zn | 16 | 16 | 0.18 | 0.0495 ± 0.0044 | 3.91 ± 0.35 | 0 | 0 | 0.4 | not resolved | vibrates |
| 300 | Y | 192 | 192 | 0.03 | 0.0106 ± 0.0006 | 0.83 ± 0.04 | 0 | 0 | 0.1 | not resolved | vibrates |
| 300 | Sn | 64 | 64 | 0.02 | 0.0080 ± 0.0004 | 0.63 ± 0.03 | 0 | 0 | 0.1 | not resolved | vibrates |
| 600 | Zn | 16 | 16 | 0.25 | 0.0864 ± 0.0058 | 6.82 ± 0.46 | 0 | 0 | 0.7 | not resolved | vibrates |
| 600 | Y | 192 | 192 | 0.06 | 0.0219 ± 0.0002 | 1.73 ± 0.01 | 0 | 0 | 0.2 | not resolved | vibrates |
| 600 | Sn | 64 | 64 | 0.06 | 0.0162 ± 0.0002 | 1.28 ± 0.02 | 0 | 0 | 0.2 | not resolved | vibrates |
| 900 | Zn | 16 | 15 | 0.31 | 0.1156 ± 0.0048 | 9.12 ± 0.38 | 0 | 0 | 0.5 | not resolved | vibrates |
| 900 | Y | 192 | 192 | 0.05 | 0.0361 ± 0.0010 | 2.85 ± 0.08 | 0 | 0 | 0.3 | not resolved | vibrates |
| 900 | Sn | 64 | 64 | 0.04 | 0.0276 ± 0.0008 | 2.18 ± 0.07 | 0 | 0 | 0.2 | not resolved | vibrates |
| 1225 | Zn | 16 | 12 | 0.20 | 0.1609 ± 0.0104 | 12.70 ± 0.82 | 0 | 0 | 1.1 | not resolved | vibrates |
| 1225 | Y | 192 | 192 | 0.09 | 0.0538 ± 0.0011 | 4.25 ± 0.09 | 0 | 0 | 0.4 | not resolved | vibrates |
| 1225 | Sn | 64 | 64 | 0.09 | 0.0407 ± 0.0010 | 3.21 ± 0.08 | 0 | 0 | 0.2 | not resolved | vibrates |
| 1525 | Zn | 16 | 0 | 3.22 | none | none | 14 | 1 | 6.1 | at most 1.02e-5 ± 1.53e-6 | changes place |
| 1525 | Y | 192 | 122 | 0.30 | 0.0862 ± 0.0024 | 6.81 ± 0.19 | 8 | 0 | 3.8 | not resolved | changes place |
| 1525 | Sn | 64 | 60 | 0.15 | 0.0655 ± 0.0024 | 5.17 ± 0.19 | 1 | 1 | 10.0 | not resolved | changes place |

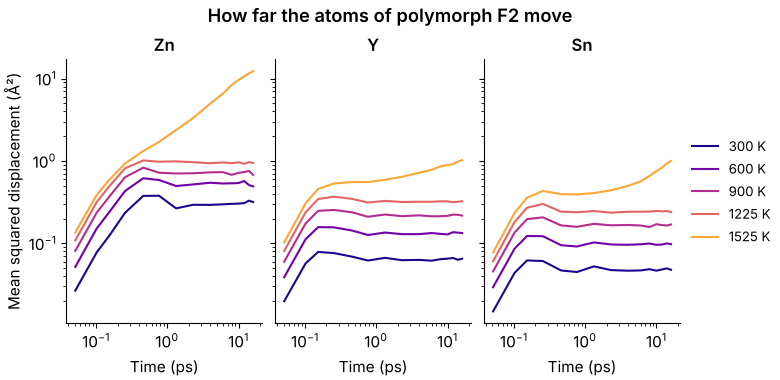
Each element's mean squared displacement against time in polymorph F2, with no defects put in. A level line is bounded motion, such as vibration or a group's turning, and one that keeps rising is hopping, diffusion or the sliding of layers or chains.

## Radial distributions

g(r) is the density of one element's atoms at a distance r from another's, over their mean density. It was gathered in the mean cell in steps of 0.05 Å, and is printed in steps of 0.1 Å from the first that isn't empty.

At 300 K:

| r (Å) | Zn–Zn | Zn–Y | Zn–Sn | Y–Y | Y–Sn | Sn–Sn |
| --- | --- | --- | --- | --- | --- | --- |
| 2.55 | 0 | 0.01 | 0 | 0 | 0 | 0 |
| 2.65 | 0 | 0.34 | 0 | 0 | 0 | 0 |
| 2.75 | 0 | 2.55 | 0 | 0 | 0 | 0 |
| 2.85 | 0 | 5.79 | 0 | 0 | 0.04 | 0 |
| 2.95 | 0 | 3.51 | 0 | 0.04 | 1.01 | 0 |
| 3.05 | 0 | 2.14 | 0 | 0.20 | 4.62 | 0 |
| 3.15 | 0 | 2.43 | 0 | 0.53 | 7.73 | 0 |
| 3.25 | 0 | 2.24 | 0 | 0.93 | 7.40 | 0 |
| 3.35 | 0 | 2.12 | 0 | 1.53 | 4.92 | 0 |
| 3.45 | 0 | 1.99 | 0 | 2.15 | 1.99 | 0 |
| 3.55 | 0 | 1.92 | 0 | 3.29 | 0.54 | 0 |
| 3.65 | 0 | 1.63 | 0 | 4.07 | 0.10 | 0 |
| 3.75 | 0 | 1.42 | 0 | 3.56 | 0.02 | 0 |
| 3.85 | 0 | 1.00 | 0.02 | 2.27 | 0 | 0.03 |
| 3.95 | 0 | 0.74 | 0.02 | 1.37 | 0 | 0.25 |
| 4.05 | 0 | 0.54 | 0.11 | 1.03 | 0 | 1.49 |
| 4.15 | 0 | 0.29 | 0.27 | 0.98 | 0 | 3.05 |
| 4.25 | 0 | 0.18 | 0.91 | 0.78 | 0 | 3.94 |
| 4.35 | 0 | 0.10 | 1.93 | 0.59 | 0 | 3.99 |
| 4.45 | 0 | 0.03 | 2.86 | 0.52 | 0 | 3.31 |
| 4.55 | 0 | 0.01 | 3.35 | 0.61 | 0 | 3.34 |
| 4.65 | 0 | 0.03 | 3.40 | 0.61 | 0 | 3.35 |
| 4.75 | 0.40 | 0.10 | 3.04 | 0.48 | 0.02 | 1.91 |
| 4.85 | 0.59 | 0.30 | 1.70 | 0.25 | 0.10 | 0.45 |
| 4.95 | 2.40 | 0.64 | 0.92 | 0.18 | 0.32 | 0.05 |
| 5.05 | 3.60 | 0.92 | 0.56 | 0.22 | 0.74 | 0 |
| 5.15 | 5.28 | 1.37 | 0.72 | 0.31 | 1.19 | 0 |
| 5.25 | 4.32 | 1.24 | 0.94 | 0.35 | 1.49 | 0 |
| 5.35 | 4.72 | 0.97 | 1.16 | 0.32 | 1.39 | 0 |
| 5.45 | 3.23 | 0.88 | 1.37 | 0.42 | 1.17 | 0 |
| 5.55 | 2.21 | 1.05 | 1.36 | 0.76 | 0.96 | 0 |
| 5.65 | 0.97 | 1.32 | 1.35 | 1.36 | 0.83 | 0 |
| 5.75 | 0.51 | 1.43 | 1.23 | 1.98 | 0.94 | 0 |
| 5.85 | 0.12 | 1.57 | 1.04 | 2.27 | 1.51 | 0.01 |
| 5.95 | 0 | 1.72 | 0.86 | 2.07 | 2.51 | 0.17 |

At 600 K:

| r (Å) | Zn–Zn | Zn–Y | Zn–Sn | Y–Y | Y–Sn | Sn–Sn |
| --- | --- | --- | --- | --- | --- | --- |
| 2.55 | 0 | 0.08 | 0 | 0 | 0 | 0 |
| 2.65 | 0 | 0.77 | 0 | 0 | 0 | 0 |
| 2.75 | 0 | 2.98 | 0 | 0 | 0.01 | 0 |
| 2.85 | 0 | 4.41 | 0 | 0.01 | 0.26 | 0 |
| 2.95 | 0 | 4.11 | 0 | 0.07 | 1.76 | 0 |
| 3.05 | 0 | 2.72 | 0 | 0.26 | 4.63 | 0 |
| 3.15 | 0 | 2.38 | 0 | 0.55 | 6.70 | 0 |
| 3.25 | 0 | 2.13 | 0 | 1.04 | 6.26 | 0 |
| 3.35 | 0 | 2.06 | 0 | 1.58 | 4.54 | 0 |
| 3.45 | 0 | 1.82 | 0 | 2.31 | 2.43 | 0 |
| 3.55 | 0 | 1.55 | 0 | 3.03 | 1.19 | 0 |
| 3.65 | 0 | 1.30 | 0.01 | 3.36 | 0.45 | 0 |
| 3.75 | 0 | 1.13 | 0.03 | 3.05 | 0.15 | 0.03 |
| 3.85 | 0 | 1.00 | 0.07 | 2.44 | 0.05 | 0.15 |
| 3.95 | 0 | 0.79 | 0.11 | 1.76 | 0.01 | 0.52 |
| 4.05 | 0 | 0.55 | 0.36 | 1.30 | 0 | 1.37 |
| 4.15 | 0 | 0.46 | 0.64 | 0.99 | 0 | 2.52 |
| 4.25 | 0 | 0.35 | 1.19 | 0.84 | 0 | 3.54 |
| 4.35 | 0 | 0.26 | 1.80 | 0.72 | 0 | 3.98 |
| 4.45 | 0.05 | 0.15 | 2.33 | 0.64 | 0 | 3.68 |
| 4.55 | 0.05 | 0.13 | 2.67 | 0.56 | 0.01 | 3.61 |
| 4.65 | 0.61 | 0.17 | 2.78 | 0.53 | 0.03 | 2.73 |
| 4.75 | 0.94 | 0.24 | 2.48 | 0.43 | 0.08 | 1.84 |
| 4.85 | 1.37 | 0.35 | 2.16 | 0.31 | 0.19 | 0.93 |
| 4.95 | 2.84 | 0.54 | 1.59 | 0.24 | 0.36 | 0.28 |
| 5.05 | 3.29 | 0.88 | 1.22 | 0.26 | 0.62 | 0.07 |
| 5.15 | 3.97 | 1.06 | 0.96 | 0.28 | 1.00 | 0.01 |
| 5.25 | 3.42 | 1.18 | 0.97 | 0.32 | 1.25 | 0 |
| 5.35 | 3.28 | 1.17 | 1.18 | 0.40 | 1.32 | 0 |
| 5.45 | 3.10 | 1.08 | 1.22 | 0.55 | 1.23 | 0 |
| 5.55 | 2.17 | 1.11 | 1.00 | 0.82 | 1.06 | 0 |
| 5.65 | 1.68 | 1.15 | 1.07 | 1.30 | 1.01 | 0 |
| 5.75 | 1.16 | 1.34 | 0.97 | 1.71 | 1.11 | 0.01 |
| 5.85 | 0.44 | 1.40 | 0.94 | 1.89 | 1.49 | 0.10 |
| 5.95 | 0.17 | 1.47 | 0.75 | 1.97 | 2.00 | 0.43 |

At 900 K:

| r (Å) | Zn–Zn | Zn–Y | Zn–Sn | Y–Y | Y–Sn | Sn–Sn |
| --- | --- | --- | --- | --- | --- | --- |
| 2.45 | 0 | 0.03 | 0 | 0 | 0 | 0 |
| 2.55 | 0 | 0.34 | 0 | 0 | 0 | 0 |
| 2.65 | 0 | 1.27 | 0 | 0 | 0.01 | 0 |
| 2.75 | 0 | 2.83 | 0 | 0 | 0.08 | 0 |
| 2.85 | 0 | 3.75 | 0 | 0.02 | 0.58 | 0 |
| 2.95 | 0 | 3.75 | 0 | 0.13 | 2.20 | 0 |
| 3.05 | 0 | 3.10 | 0 | 0.30 | 4.46 | 0 |
| 3.15 | 0 | 2.71 | 0 | 0.61 | 5.93 | 0 |
| 3.25 | 0 | 2.23 | 0 | 1.08 | 5.42 | 0 |
| 3.35 | 0 | 1.98 | 0.03 | 1.70 | 4.19 | 0 |
| 3.45 | 0 | 1.56 | 0.01 | 2.33 | 2.70 | 0 |
| 3.55 | 0 | 1.47 | 0.02 | 2.78 | 1.51 | 0.01 |
| 3.65 | 0 | 1.26 | 0.05 | 3.00 | 0.81 | 0.02 |
| 3.75 | 0 | 1.05 | 0.10 | 2.81 | 0.37 | 0.12 |
| 3.85 | 0 | 0.98 | 0.12 | 2.41 | 0.16 | 0.33 |
| 3.95 | 0 | 0.80 | 0.26 | 1.88 | 0.06 | 0.72 |
| 4.05 | 0 | 0.58 | 0.49 | 1.47 | 0.02 | 1.61 |
| 4.15 | 0 | 0.45 | 0.84 | 1.11 | 0.01 | 2.42 |
| 4.25 | 0 | 0.33 | 1.23 | 0.86 | 0.01 | 3.12 |
| 4.35 | 0 | 0.26 | 1.59 | 0.73 | 0.01 | 3.32 |
| 4.45 | 0.05 | 0.28 | 1.90 | 0.65 | 0.02 | 3.32 |
| 4.55 | 0.29 | 0.22 | 2.50 | 0.58 | 0.03 | 3.19 |
| 4.65 | 0.42 | 0.23 | 2.47 | 0.51 | 0.07 | 2.85 |
| 4.75 | 0.86 | 0.33 | 2.26 | 0.43 | 0.15 | 2.03 |
| 4.85 | 1.95 | 0.47 | 1.97 | 0.39 | 0.26 | 1.25 |
| 4.95 | 1.70 | 0.62 | 1.88 | 0.32 | 0.39 | 0.66 |
| 5.05 | 2.96 | 0.82 | 1.43 | 0.28 | 0.63 | 0.30 |
| 5.15 | 2.85 | 0.95 | 1.32 | 0.30 | 0.83 | 0.08 |
| 5.25 | 3.90 | 1.02 | 1.18 | 0.34 | 1.03 | 0.01 |
| 5.35 | 3.28 | 1.14 | 1.12 | 0.47 | 1.14 | 0.01 |
| 5.45 | 2.79 | 1.08 | 1.08 | 0.64 | 1.15 | 0 |
| 5.55 | 1.99 | 1.13 | 1.09 | 0.89 | 1.18 | 0 |
| 5.65 | 1.86 | 1.25 | 0.97 | 1.20 | 1.18 | 0.01 |
| 5.75 | 1.42 | 1.32 | 0.95 | 1.48 | 1.24 | 0.05 |
| 5.85 | 0.69 | 1.35 | 0.87 | 1.73 | 1.56 | 0.19 |
| 5.95 | 0.43 | 1.37 | 0.84 | 1.76 | 1.78 | 0.72 |

At 1225 K:

| r (Å) | Zn–Zn | Zn–Y | Zn–Sn | Y–Y | Y–Sn | Sn–Sn |
| --- | --- | --- | --- | --- | --- | --- |
| 2.25 | 0 | 0.01 | 0 | 0 | 0 | 0 |
| 2.35 | 0 | 0 | 0 | 0 | 0 | 0 |
| 2.45 | 0 | 0.02 | 0 | 0 | 0 | 0 |
| 2.55 | 0 | 0.42 | 0 | 0 | 0 | 0 |
| 2.65 | 0 | 1.49 | 0 | 0 | 0.02 | 0 |
| 2.75 | 0 | 2.75 | 0 | 0.02 | 0.17 | 0 |
| 2.85 | 0 | 3.64 | 0 | 0.06 | 0.87 | 0 |
| 2.95 | 0 | 3.87 | 0 | 0.16 | 2.44 | 0 |
| 3.05 | 0 | 3.23 | 0 | 0.33 | 4.27 | 0 |
| 3.15 | 0 | 2.76 | 0.03 | 0.69 | 5.26 | 0 |
| 3.25 | 0 | 2.20 | 0.02 | 1.10 | 4.94 | 0 |
| 3.35 | 0 | 1.78 | 0.06 | 1.72 | 3.95 | 0 |
| 3.45 | 0 | 1.58 | 0.02 | 2.24 | 2.73 | 0.01 |
| 3.55 | 0 | 1.32 | 0.13 | 2.61 | 1.77 | 0.04 |
| 3.65 | 0 | 1.18 | 0.18 | 2.75 | 1.06 | 0.08 |
| 3.75 | 0 | 0.92 | 0.21 | 2.62 | 0.57 | 0.23 |
| 3.85 | 0 | 0.78 | 0.24 | 2.30 | 0.31 | 0.36 |
| 3.95 | 0 | 0.66 | 0.40 | 1.94 | 0.17 | 0.83 |
| 4.05 | 0.06 | 0.64 | 0.68 | 1.54 | 0.08 | 1.48 |
| 4.15 | 0.06 | 0.48 | 0.94 | 1.20 | 0.03 | 2.30 |
| 4.25 | 0.17 | 0.44 | 1.28 | 0.97 | 0.02 | 2.80 |
| 4.35 | 0.27 | 0.38 | 1.49 | 0.85 | 0.03 | 3.20 |
| 4.45 | 0.42 | 0.32 | 1.63 | 0.71 | 0.04 | 2.86 |
| 4.55 | 0.40 | 0.36 | 1.95 | 0.58 | 0.06 | 3.06 |
| 4.65 | 0.72 | 0.39 | 1.93 | 0.52 | 0.10 | 2.87 |
| 4.75 | 1.10 | 0.39 | 2.34 | 0.47 | 0.16 | 2.10 |
| 4.85 | 1.63 | 0.55 | 2.16 | 0.41 | 0.25 | 1.52 |
| 4.95 | 1.78 | 0.61 | 1.97 | 0.38 | 0.39 | 0.89 |
| 5.05 | 1.91 | 0.75 | 1.60 | 0.36 | 0.56 | 0.49 |
| 5.15 | 2.69 | 0.93 | 1.57 | 0.35 | 0.74 | 0.26 |
| 5.25 | 2.71 | 1.03 | 1.34 | 0.40 | 0.91 | 0.09 |
| 5.35 | 2.68 | 1.08 | 1.13 | 0.49 | 1.03 | 0.03 |
| 5.45 | 2.27 | 1.14 | 1.03 | 0.64 | 1.11 | 0 |
| 5.55 | 1.99 | 1.25 | 0.92 | 0.88 | 1.18 | 0 |
| 5.65 | 1.69 | 1.21 | 0.85 | 1.12 | 1.27 | 0.01 |
| 5.75 | 1.67 | 1.23 | 0.81 | 1.35 | 1.37 | 0.11 |
| 5.85 | 1.06 | 1.31 | 0.79 | 1.53 | 1.51 | 0.29 |
| 5.95 | 0.79 | 1.31 | 0.94 | 1.64 | 1.70 | 0.72 |

At 1525 K:

| r (Å) | Zn–Zn | Zn–Y | Zn–Sn | Y–Y | Y–Sn | Sn–Sn |
| --- | --- | --- | --- | --- | --- | --- |
| 2.05 | 0.25 | 0 | 0 | 0 | 0 | 0 |
| 2.15 | 0.22 | 0 | 0 | 0 | 0 | 0 |
| 2.25 | 1.24 | 0 | 0 | 0 | 0 | 0 |
| 2.35 | 0.97 | 0.02 | 0.05 | 0 | 0 | 0 |
| 2.45 | 2.82 | 0.20 | 0.07 | 0 | 0 | 0 |
| 2.55 | 1.78 | 0.72 | 0.26 | 0 | 0 | 0 |
| 2.65 | 3.75 | 1.82 | 0.28 | 0 | 0.07 | 0.01 |
| 2.75 | 4.34 | 3.14 | 0.40 | 0.02 | 0.35 | 0 |
| 2.85 | 1.43 | 3.57 | 0.39 | 0.07 | 1.34 | 0.01 |
| 2.95 | 1.09 | 3.41 | 0.49 | 0.18 | 2.69 | 0.01 |
| 3.05 | 1.26 | 2.95 | 0.41 | 0.41 | 3.94 | 0 |
| 3.15 | 1.07 | 2.45 | 0.21 | 0.73 | 4.63 | 0.01 |
| 3.25 | 1.21 | 2.03 | 0.39 | 1.18 | 4.32 | 0.03 |
| 3.35 | 0.94 | 1.51 | 0.35 | 1.71 | 3.61 | 0.04 |
| 3.45 | 0.27 | 1.25 | 0.33 | 2.17 | 2.64 | 0.03 |
| 3.55 | 0.76 | 0.85 | 0.46 | 2.34 | 1.84 | 0.10 |
| 3.65 | 0.40 | 0.79 | 0.50 | 2.50 | 1.22 | 0.15 |
| 3.75 | 0.30 | 0.68 | 0.52 | 2.44 | 0.80 | 0.30 |
| 3.85 | 0.36 | 0.59 | 0.57 | 2.14 | 0.51 | 0.57 |
| 3.95 | 0.27 | 0.51 | 0.71 | 1.93 | 0.34 | 0.89 |
| 4.05 | 0.32 | 0.40 | 0.80 | 1.60 | 0.25 | 1.45 |
| 4.15 | 0.18 | 0.48 | 0.96 | 1.36 | 0.14 | 1.82 |
| 4.25 | 0.06 | 0.43 | 1.21 | 1.11 | 0.12 | 2.44 |
| 4.35 | 0.39 | 0.47 | 1.36 | 0.96 | 0.09 | 2.67 |
| 4.45 | 0.21 | 0.46 | 1.19 | 0.79 | 0.11 | 3.01 |
| 4.55 | 0.36 | 0.55 | 1.54 | 0.70 | 0.10 | 2.91 |
| 4.65 | 0.29 | 0.59 | 1.60 | 0.59 | 0.15 | 2.46 |
| 4.75 | 0.56 | 0.71 | 1.70 | 0.54 | 0.20 | 2.17 |
| 4.85 | 0.49 | 0.77 | 1.48 | 0.46 | 0.30 | 1.70 |
| 4.95 | 0.90 | 0.85 | 1.53 | 0.45 | 0.39 | 1.13 |
| 5.05 | 0.87 | 0.96 | 1.36 | 0.44 | 0.50 | 0.72 |
| 5.15 | 0.87 | 1.09 | 1.49 | 0.43 | 0.62 | 0.45 |
| 5.25 | 0.50 | 1.18 | 1.22 | 0.47 | 0.75 | 0.27 |
| 5.35 | 0.66 | 1.25 | 1.28 | 0.53 | 0.90 | 0.14 |
| 5.45 | 0.96 | 1.29 | 1.09 | 0.65 | 1.04 | 0.08 |
| 5.55 | 0.99 | 1.27 | 0.98 | 0.79 | 1.18 | 0.09 |
| 5.65 | 0.63 | 1.29 | 1.00 | 0.98 | 1.27 | 0.15 |
| 5.75 | 0.57 | 1.33 | 1.07 | 1.16 | 1.38 | 0.27 |
| 5.85 | 0.80 | 1.32 | 0.98 | 1.30 | 1.46 | 0.52 |
| 5.95 | 0.42 | 1.24 | 0.99 | 1.39 | 1.54 | 1.02 |

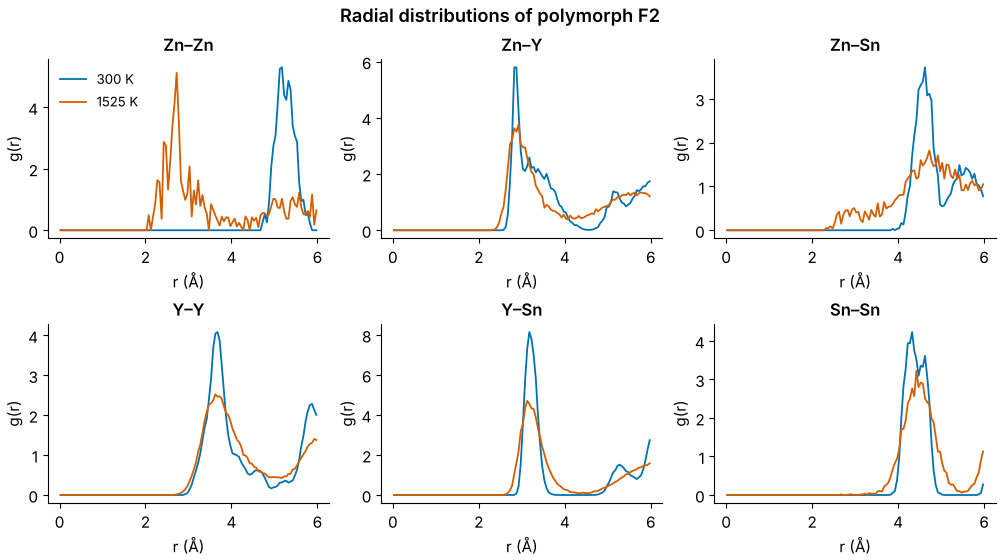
The radial distribution of each pair of elements in polymorph F2, at 300 and 1525 K.

The number of neighbours is the integral of 4πr²ρ g(r) out to the minimum after the first peak, on the finer steps. A peak under 0.8 doesn't count, and a pair is left out unless g(r), smoothed, then falls to under 1 and under 0.6 of the peak within the range gathered.

| T (K) | Pair | Peak (Å) | Height | Minimum (Å) | Of the second round the first | Of the first round the second |
| --- | --- | --- | --- | --- | --- | --- |
| 1525 | Zn–Zn | 2.73 | 5.1 | 4.25 | 0.51 | 0.51 |
| 300 | Zn–Y | 2.83 | 5.8 | 4.60 | 10.00 | 0.83 |
| 600 | Zn–Y | 2.88 | 4.6 | 4.55 | 9.95 | 0.83 |
| 900 | Zn–Y | 2.88 | 4.0 | 4.60 | 9.93 | 0.83 |
| 1225 | Zn–Y | 2.93 | 4.0 | 4.50 | 9.57 | 0.80 |
| 1525 | Zn–Y | 2.93 | 3.8 | 4.20 | 7.78 | 0.65 |
| 300 | Zn–Sn | 4.62 | 3.7 | 5.10 | 4.13 | 1.03 |
| 1225 | Zn–Sn | 4.73 | 2.4 | 5.80 | 6.19 | 1.55 |
| 300 | Y–Y | 3.68 | 4.1 | 5.00 | 11.54 | 11.54 |
| 600 | Y–Y | 3.62 | 3.4 | 5.00 | 11.52 | 11.52 |
| 900 | Y–Y | 3.62 | 3.0 | 5.10 | 11.70 | 11.70 |
| 1225 | Y–Y | 3.62 | 2.8 | 5.15 | 11.81 | 11.81 |
| 1525 | Y–Y | 3.62 | 2.5 | 5.15 | 11.93 | 11.93 |
| 300 | Y–Sn | 3.18 | 8.1 | 4.05 | 3.00 | 9.00 |
| 600 | Y–Sn | 3.18 | 6.9 | 4.25 | 3.00 | 9.00 |
| 900 | Y–Sn | 3.18 | 6.0 | 4.30 | 3.00 | 9.00 |
| 1225 | Y–Sn | 3.18 | 5.4 | 4.30 | 3.00 | 9.00 |
| 1525 | Y–Sn | 3.12 | 4.7 | 4.40 | 3.01 | 9.03 |
| 300 | Sn–Sn | 4.33 | 4.2 | 5.20 | 5.00 | 5.00 |
| 600 | Sn–Sn | 4.33 | 4.1 | 5.40 | 5.00 | 5.00 |
| 900 | Sn–Sn | 4.42 | 3.5 | 5.50 | 5.00 | 5.00 |
| 1225 | Sn–Sn | 4.33 | 3.2 | 5.55 | 5.00 | 5.00 |
| 1525 | Sn–Sn | 4.42 | 3.2 | 5.50 | 4.97 | 4.97 |

## Vibrational spectra

Each element's spectrum is the power of the Fourier transform of its velocities, in overlapping windows of 4 ps, with the frequencies corrected for the time step. For comparison the 816 harmonic modes of the same box were found at 0 K by finite displacements, up to 5.7 THz, and 1 of them is imaginary, down to 0.42i THz. Those are counted as real here. The difference between the two is from expansion and anharmonic motion.

The spectrum of Zn in 1/THz, smoothed by a Gaussian of σ = 0.15 THz, up to 6.4 THz and without the empty rows:

| THz | Harmonic | 300 K | 600 K | 900 K | 1225 K | 1525 K |
| --- | --- | --- | --- | --- | --- | --- |
| 0.12 | 0.131 | 0.015 | 0.013 | 0.010 | 0.016 | 0.050 |
| 0.38 | 0.476 | 0.076 | 0.058 | 0.035 | 0.044 | 0.064 |
| 0.62 | 0.406 | 0.227 | 0.157 | 0.094 | 0.095 | 0.088 |
| 0.88 | 0.088 | 0.309 | 0.233 | 0.189 | 0.157 | 0.127 |
| 1.12 | 0.059 | 0.244 | 0.247 | 0.266 | 0.218 | 0.163 |
| 1.38 | 0.109 | 0.179 | 0.247 | 0.271 | 0.258 | 0.184 |
| 1.62 | 0.145 | 0.161 | 0.244 | 0.247 | 0.264 | 0.194 |
| 1.88 | 0.167 | 0.169 | 0.222 | 0.223 | 0.245 | 0.197 |
| 2.12 | 0.154 | 0.163 | 0.183 | 0.187 | 0.207 | 0.195 |
| 2.38 | 0.105 | 0.133 | 0.153 | 0.152 | 0.171 | 0.180 |
| 2.62 | 0.085 | 0.104 | 0.133 | 0.128 | 0.144 | 0.163 |
| 2.88 | 0.080 | 0.098 | 0.117 | 0.118 | 0.131 | 0.151 |
| 3.12 | 0.094 | 0.110 | 0.110 | 0.111 | 0.121 | 0.142 |
| 3.38 | 0.102 | 0.111 | 0.107 | 0.103 | 0.107 | 0.136 |
| 3.62 | 0.089 | 0.100 | 0.099 | 0.095 | 0.096 | 0.131 |
| 3.88 | 0.077 | 0.089 | 0.085 | 0.083 | 0.093 | 0.136 |
| 4.12 | 0.044 | 0.070 | 0.071 | 0.074 | 0.099 | 0.152 |
| 4.38 | 0.034 | 0.054 | 0.063 | 0.080 | 0.128 | 0.171 |
| 4.62 | 0.026 | 0.054 | 0.081 | 0.129 | 0.195 | 0.191 |
| 4.88 | 0.031 | 0.101 | 0.164 | 0.267 | 0.282 | 0.190 |
| 5.12 | 0.095 | 0.285 | 0.329 | 0.411 | 0.308 | 0.175 |
| 5.38 | 0.403 | 0.509 | 0.410 | 0.336 | 0.224 | 0.162 |
| 5.62 | 0.642 | 0.417 | 0.261 | 0.155 | 0.120 | 0.137 |
| 5.88 | 0.314 | 0.143 | 0.090 | 0.068 | 0.066 | 0.108 |
| 6.12 | 0.014 | 0.026 | 0.034 | 0.037 | 0.042 | 0.083 |
| 6.38 | 0.000 | 0.009 | 0.018 | 0.024 | 0.028 | 0.063 |

The spectrum of Y in 1/THz, smoothed by a Gaussian of σ = 0.15 THz, up to 6.4 THz and without the empty rows:

| THz | Harmonic | 300 K | 600 K | 900 K | 1225 K | 1525 K |
| --- | --- | --- | --- | --- | --- | --- |
| 0.12 | 0.010 | 0.001 | 0.001 | 0.001 | 0.002 | 0.008 |
| 0.38 | 0.008 | 0.002 | 0.004 | 0.004 | 0.008 | 0.018 |
| 0.62 | 0.006 | 0.012 | 0.012 | 0.016 | 0.020 | 0.039 |
| 0.88 | 0.021 | 0.035 | 0.034 | 0.041 | 0.046 | 0.071 |
| 1.12 | 0.055 | 0.069 | 0.068 | 0.076 | 0.085 | 0.106 |
| 1.38 | 0.092 | 0.099 | 0.104 | 0.111 | 0.126 | 0.140 |
| 1.62 | 0.126 | 0.131 | 0.147 | 0.151 | 0.162 | 0.175 |
| 1.88 | 0.171 | 0.173 | 0.186 | 0.187 | 0.191 | 0.209 |
| 2.12 | 0.201 | 0.201 | 0.208 | 0.210 | 0.222 | 0.240 |
| 2.38 | 0.213 | 0.218 | 0.232 | 0.238 | 0.258 | 0.263 |
| 2.62 | 0.243 | 0.238 | 0.265 | 0.271 | 0.286 | 0.281 |
| 2.88 | 0.278 | 0.272 | 0.296 | 0.305 | 0.305 | 0.290 |
| 3.12 | 0.326 | 0.320 | 0.315 | 0.325 | 0.311 | 0.286 |
| 3.38 | 0.338 | 0.338 | 0.312 | 0.318 | 0.299 | 0.276 |
| 3.62 | 0.328 | 0.324 | 0.292 | 0.288 | 0.276 | 0.257 |
| 3.88 | 0.278 | 0.284 | 0.270 | 0.254 | 0.243 | 0.236 |
| 4.12 | 0.233 | 0.235 | 0.237 | 0.218 | 0.213 | 0.215 |
| 4.38 | 0.203 | 0.197 | 0.202 | 0.192 | 0.203 | 0.195 |
| 4.62 | 0.153 | 0.180 | 0.193 | 0.192 | 0.200 | 0.176 |
| 4.88 | 0.185 | 0.191 | 0.191 | 0.188 | 0.175 | 0.144 |
| 5.12 | 0.204 | 0.181 | 0.169 | 0.158 | 0.127 | 0.103 |
| 5.38 | 0.155 | 0.147 | 0.121 | 0.102 | 0.078 | 0.069 |
| 5.62 | 0.132 | 0.087 | 0.061 | 0.050 | 0.044 | 0.047 |
| 5.88 | 0.032 | 0.028 | 0.024 | 0.025 | 0.027 | 0.033 |
| 6.12 | 0.001 | 0.009 | 0.012 | 0.016 | 0.018 | 0.024 |
| 6.38 | 0.000 | 0.005 | 0.008 | 0.011 | 0.013 | 0.019 |

The spectrum of Sn in 1/THz, smoothed by a Gaussian of σ = 0.15 THz, up to 6.4 THz and without the empty rows:

| THz | Harmonic | 300 K | 600 K | 900 K | 1225 K | 1525 K |
| --- | --- | --- | --- | --- | --- | --- |
| 0.12 | 0.011 | 0.000 | 0.001 | 0.001 | 0.002 | 0.005 |
| 0.38 | 0.005 | 0.002 | 0.003 | 0.004 | 0.007 | 0.014 |
| 0.62 | 0.004 | 0.010 | 0.010 | 0.014 | 0.019 | 0.034 |
| 0.88 | 0.019 | 0.031 | 0.029 | 0.037 | 0.042 | 0.067 |
| 1.12 | 0.050 | 0.060 | 0.056 | 0.066 | 0.077 | 0.112 |
| 1.38 | 0.073 | 0.083 | 0.082 | 0.098 | 0.120 | 0.162 |
| 1.62 | 0.096 | 0.121 | 0.129 | 0.153 | 0.176 | 0.211 |
| 1.88 | 0.176 | 0.188 | 0.198 | 0.224 | 0.238 | 0.253 |
| 2.12 | 0.255 | 0.249 | 0.262 | 0.281 | 0.292 | 0.289 |
| 2.38 | 0.312 | 0.312 | 0.326 | 0.333 | 0.336 | 0.306 |
| 2.62 | 0.377 | 0.339 | 0.351 | 0.347 | 0.339 | 0.300 |
| 2.88 | 0.313 | 0.310 | 0.321 | 0.314 | 0.304 | 0.283 |
| 3.12 | 0.286 | 0.292 | 0.287 | 0.280 | 0.265 | 0.256 |
| 3.38 | 0.260 | 0.267 | 0.260 | 0.247 | 0.247 | 0.241 |
| 3.62 | 0.226 | 0.253 | 0.254 | 0.243 | 0.247 | 0.227 |
| 3.88 | 0.240 | 0.279 | 0.275 | 0.259 | 0.238 | 0.203 |
| 4.12 | 0.294 | 0.277 | 0.257 | 0.219 | 0.199 | 0.181 |
| 4.38 | 0.270 | 0.201 | 0.184 | 0.154 | 0.163 | 0.167 |
| 4.62 | 0.112 | 0.131 | 0.141 | 0.145 | 0.156 | 0.160 |
| 4.88 | 0.118 | 0.138 | 0.148 | 0.158 | 0.150 | 0.139 |
| 5.12 | 0.179 | 0.152 | 0.154 | 0.148 | 0.121 | 0.102 |
| 5.38 | 0.143 | 0.142 | 0.122 | 0.104 | 0.079 | 0.068 |
| 5.62 | 0.147 | 0.091 | 0.062 | 0.052 | 0.045 | 0.046 |
| 5.88 | 0.026 | 0.029 | 0.023 | 0.026 | 0.028 | 0.032 |
| 6.12 | 0.001 | 0.009 | 0.013 | 0.016 | 0.020 | 0.024 |
| 6.38 | 0.000 | 0.005 | 0.009 | 0.012 | 0.015 | 0.020 |

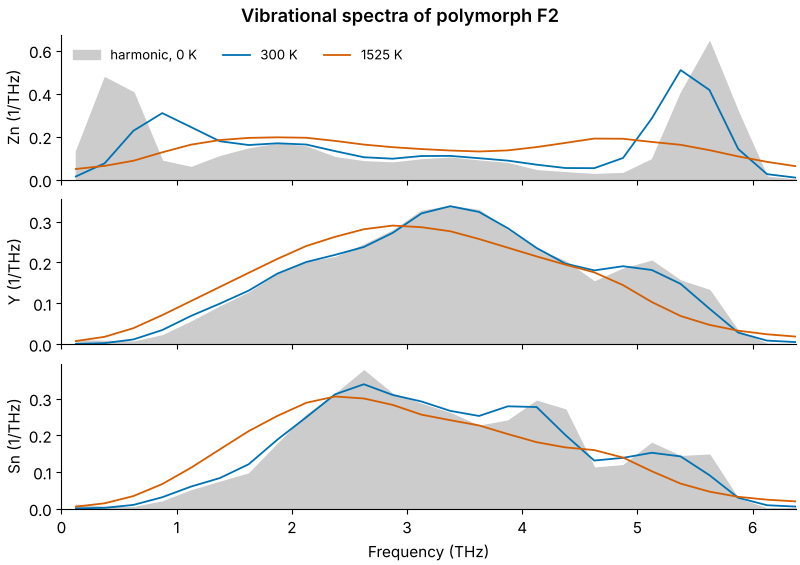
Each element's vibrational spectrum in polymorph F2, from its velocities at 300 and 1525 K, over the harmonic spectrum of the same box at 0 K (grey). Each curve has an area of 1.

Each element's mean frequency is the first moment of its spectrum before smoothing, from 0.2 THz to a quarter above the highest harmonic mode. Broad tails count in it, so it can rise while the peaks fall. The table has it in THz, with the error from the scatter between parts of the run, and its change from the harmonic one.

| Element | Harmonic | 300 K | 600 K | 900 K | 1225 K | 1525 K |
| --- | --- | --- | --- | --- | --- | --- |
| Zn | 3.09 | 3.31 ± 0.10 (+7.0%) | 3.21 ± 0.06 (+3.9%) | 3.28 ± 0.02 (+6.0%) | 3.22 ± 0.03 (+4.2%) | 3.37 ± 0.06 (+9.0%) |
| Y | 3.45 | 3.43 ± 0.02 (−0.7%) | 3.38 ± 0.01 (−2.2%) | 3.33 ± 0.01 (−3.4%) | 3.27 ± 0.01 (−5.3%) | 3.18 ± 0.01 (−8.0%) |
| Sn | 3.38 | 3.34 ± 0.02 (−1.1%) | 3.31 ± 0.01 (−2.1%) | 3.24 ± 0.01 (−4.1%) | 3.17 ± 0.03 (−6.1%) | 3.09 ± 0.01 (−8.6%) |
